# Local structure and the atoms' vibrations: AcV9Sn2, polymorph F1

AcV9Sn2 is treated as an alloy, with no charges.

The potential here is PET-OMat (pet-omat-s v1.0.0), an open one that learned PBE and covers these elements. It has no spin–orbit coupling, and no bar covers that. Ac is given a mass of 227.03, and the heat and damage of radioactive decay are left out.

Total scattering and X-ray absorption fine structure see distances between atoms, blurred by vibration. Neighbours tend to move together, so the blur is less than their separate motions would give. For two atoms joined by the unit vector d, the mean square relative displacement is σ² = d·U₁·d + d·U₂·d − 2⟨(d·u₁)(d·u₂)⟩, where U is an atom's own mean square displacement and the last term is summed over all the phonons with their phases.

Polymorph F1 is an ensemble of orderings. This covers ordering F1-1 (P-3m1, 12 atoms) and ordering F1-2 (P-3m1, 36 atoms), which stand for 86% and 14% of its weight at 300 K, each for itself and for any uncalculated orderings that are assigned to it.

## Ordering F1-1

The phonons are PET-OMat's, from a supercell of 360 atoms and a mesh of 16×16×4 wave vectors. Distances are those of its static structure, with no thermal expansion.

### Near contacts

Each row is a set of contacts that symmetry makes equal, in the first shell of its two elements. Two elements are listed if their shortest distance is within 1.25 times the larger of their nearest-neighbour distances. A shell ends at the widest gap in their distances that begins within 1.35 times the shortest. σ² is in Å². The last column is the share of the two atoms' separate motion at 300 K that their moving together removes.

| Pair | Length (Å) | In the primitive cell | σ² at 20 K | σ² at 100 K | σ² at 200 K | σ² at 300 K | σ² at 450 K | σ² at 600 K | Correlation |
| --- | --- | --- | --- | --- | --- | --- | --- | --- | --- |
| V–V | 2.283 | 1 | 0.0027 | 0.0032 | 0.0045 | 0.0062 | 0.0089 | 0.0116 | 61% |
| V–V | 2.283 | 1 | 0.0027 | 0.0031 | 0.0045 | 0.0061 | 0.0087 | 0.0114 | 61% |
| V–V | 2.426 | 1 | 0.0029 | 0.0034 | 0.0050 | 0.0069 | 0.0099 | 0.0130 | 39% |
| V–V | 2.427 | 1 | 0.0029 | 0.0034 | 0.0050 | 0.0069 | 0.0100 | 0.0131 | 39% |
| V–V | 2.556 | 1 | 0.0034 | 0.0040 | 0.0060 | 0.0084 | 0.0121 | 0.0159 | 38% |
| V–V | 2.558 | 1 | 0.0034 | 0.0040 | 0.0059 | 0.0083 | 0.0120 | 0.0158 | 38% |
| V–V | 2.581 | 1 | 0.0032 | 0.0038 | 0.0055 | 0.0077 | 0.0111 | 0.0145 | 45% |
| V–V | 2.583 | 1 | 0.0032 | 0.0037 | 0.0055 | 0.0076 | 0.0110 | 0.0145 | 45% |
| V–V | 2.583 | 1 | 0.0032 | 0.0038 | 0.0056 | 0.0077 | 0.0111 | 0.0146 | 45% |
| V–V | 2.584 | 2 | 0.0032 | 0.0037 | 0.0055 | 0.0076 | 0.0110 | 0.0145 | 45% |
| V–V | 2.585 | 1 | 0.0032 | 0.0038 | 0.0056 | 0.0077 | 0.0111 | 0.0146 | 45% |
| V–V | 2.640 | 2 | 0.0031 | 0.0035 | 0.0051 | 0.0071 | 0.0102 | 0.0134 | 42% |
| V–V | 2.640 | 3 | 0.0031 | 0.0035 | 0.0051 | 0.0070 | 0.0101 | 0.0133 | 42% |
| V–V | 2.641 | 1 | 0.0031 | 0.0035 | 0.0051 | 0.0070 | 0.0101 | 0.0133 | 43% |
| V–V | 2.655 | 2 | 0.0030 | 0.0034 | 0.0049 | 0.0067 | 0.0097 | 0.0127 | 40% |
| V–V | 2.655 | 2 | 0.0030 | 0.0034 | 0.0049 | 0.0068 | 0.0097 | 0.0128 | 40% |
| V–V | 2.656 | 1 | 0.0030 | 0.0034 | 0.0049 | 0.0067 | 0.0097 | 0.0127 | 40% |
| V–V | 2.656 | 1 | 0.0030 | 0.0034 | 0.0049 | 0.0067 | 0.0097 | 0.0127 | 40% |
| V–V | 2.698 | 1 | 0.0036 | 0.0044 | 0.0067 | 0.0094 | 0.0136 | 0.0180 | 30% |
| V–V | 2.699 | 2 | 0.0036 | 0.0043 | 0.0066 | 0.0093 | 0.0136 | 0.0179 | 30% |
| V–V | 2.699 | 2 | 0.0036 | 0.0043 | 0.0067 | 0.0094 | 0.0136 | 0.0179 | 30% |
| V–V | 2.700 | 1 | 0.0036 | 0.0043 | 0.0067 | 0.0094 | 0.0136 | 0.0179 | 30% |
| V–V | 2.938 | 1 | 0.0036 | 0.0044 | 0.0068 | 0.0096 | 0.0140 | 0.0184 | 34% |
| V–V | 2.939 | 1 | 0.0035 | 0.0044 | 0.0068 | 0.0095 | 0.0138 | 0.0182 | 34% |
| V–V | 2.940 | 1 | 0.0036 | 0.0044 | 0.0069 | 0.0097 | 0.0141 | 0.0186 | 34% |
| V–V | 2.941 | 2 | 0.0035 | 0.0044 | 0.0068 | 0.0095 | 0.0138 | 0.0182 | 35% |
| V–V | 2.941 | 1 | 0.0035 | 0.0044 | 0.0068 | 0.0095 | 0.0139 | 0.0183 | 34% |
| V–V | 2.986 | 1 | 0.0033 | 0.0039 | 0.0059 | 0.0082 | 0.0118 | 0.0156 | 34% |
| V–V | 2.987 | 1 | 0.0033 | 0.0039 | 0.0059 | 0.0082 | 0.0118 | 0.0155 | 35% |
| V–V | 2.988 | 1 | 0.0033 | 0.0039 | 0.0058 | 0.0081 | 0.0118 | 0.0155 | 35% |
| V–V | 2.989 | 1 | 0.0033 | 0.0039 | 0.0059 | 0.0082 | 0.0118 | 0.0156 | 35% |
| V–V | 2.990 | 1 | 0.0033 | 0.0039 | 0.0059 | 0.0082 | 0.0118 | 0.0156 | 35% |
| V–V | 2.990 | 1 | 0.0033 | 0.0039 | 0.0059 | 0.0082 | 0.0118 | 0.0156 | 34% |
| V–V | 3.014 | 1 | 0.0030 | 0.0034 | 0.0049 | 0.0067 | 0.0096 | 0.0126 | 39% |
| V–V | 3.016 | 1 | 0.0030 | 0.0034 | 0.0049 | 0.0067 | 0.0096 | 0.0126 | 39% |
| V–V | 3.017 | 1 | 0.0030 | 0.0034 | 0.0049 | 0.0067 | 0.0096 | 0.0126 | 39% |
| V–V | 3.059 | 1 | 0.0033 | 0.0039 | 0.0058 | 0.0081 | 0.0117 | 0.0155 | 33% |
| V–V | 3.060 | 1 | 0.0033 | 0.0039 | 0.0058 | 0.0081 | 0.0117 | 0.0154 | 33% |
| V–V | 3.061 | 2 | 0.0033 | 0.0039 | 0.0058 | 0.0081 | 0.0118 | 0.0155 | 33% |
| V–V | 3.061 | 1 | 0.0033 | 0.0039 | 0.0059 | 0.0082 | 0.0118 | 0.0155 | 33% |
| V–V | 3.062 | 1 | 0.0033 | 0.0039 | 0.0058 | 0.0081 | 0.0117 | 0.0155 | 33% |
| V–Sn | 2.722 | 1 | 0.0020 | 0.0023 | 0.0032 | 0.0043 | 0.0062 | 0.0081 | 61% |
| V–Sn | 2.722 | 1 | 0.0020 | 0.0023 | 0.0032 | 0.0044 | 0.0062 | 0.0082 | 61% |
| V–Sn | 2.799 | 1 | 0.0025 | 0.0030 | 0.0046 | 0.0064 | 0.0093 | 0.0122 | 59% |
| V–Sn | 2.800 | 2 | 0.0025 | 0.0030 | 0.0046 | 0.0064 | 0.0093 | 0.0122 | 59% |
| V–Sn | 2.801 | 2 | 0.0025 | 0.0030 | 0.0046 | 0.0064 | 0.0093 | 0.0123 | 59% |
| V–Sn | 2.802 | 1 | 0.0025 | 0.0030 | 0.0046 | 0.0064 | 0.0093 | 0.0123 | 59% |
| V–Sn | 3.078 | 1 | 0.0031 | 0.0044 | 0.0073 | 0.0104 | 0.0153 | 0.0203 | 26% |
| V–Sn | 3.080 | 1 | 0.0031 | 0.0044 | 0.0073 | 0.0105 | 0.0154 | 0.0204 | 26% |
| V–Sn | 3.080 | 1 | 0.0031 | 0.0044 | 0.0073 | 0.0105 | 0.0154 | 0.0204 | 26% |
| V–Sn | 3.081 | 2 | 0.0031 | 0.0044 | 0.0073 | 0.0105 | 0.0155 | 0.0205 | 26% |
| V–Sn | 3.081 | 1 | 0.0031 | 0.0044 | 0.0073 | 0.0105 | 0.0154 | 0.0204 | 26% |
| Ac–V | 4.000 | 1 | 0.0031 | 0.0051 | 0.0089 | 0.0129 | 0.0191 | 0.0254 | 16% |
| Ac–V | 4.009 | 1 | 0.0032 | 0.0053 | 0.0092 | 0.0134 | 0.0198 | 0.0263 | 14% |
| Ac–V | 4.272 | 1 | 0.0035 | 0.0063 | 0.0114 | 0.0167 | 0.0248 | 0.0329 | 5% |
| Ac–V | 4.274 | 1 | 0.0035 | 0.0064 | 0.0114 | 0.0167 | 0.0248 | 0.0329 | 5% |
| Ac–V | 4.275 | 1 | 0.0035 | 0.0064 | 0.0114 | 0.0168 | 0.0249 | 0.0330 | 5% |
| Ac–V | 4.279 | 1 | 0.0035 | 0.0064 | 0.0116 | 0.0170 | 0.0252 | 0.0335 | 5% |
| Ac–V | 4.280 | 2 | 0.0035 | 0.0065 | 0.0116 | 0.0171 | 0.0253 | 0.0337 | 4% |
| Ac–Sn | 3.370 | 1 | 0.0020 | 0.0032 | 0.0056 | 0.0082 | 0.0122 | 0.0162 | 49% |
| Ac–Sn | 3.371 | 1 | 0.0020 | 0.0032 | 0.0056 | 0.0083 | 0.0122 | 0.0163 | 49% |
| Ac–Sn | 3.372 | 1 | 0.0020 | 0.0032 | 0.0057 | 0.0083 | 0.0123 | 0.0163 | 49% |
| Ac–Sn | 3.376 | 3 | 0.0020 | 0.0032 | 0.0057 | 0.0083 | 0.0124 | 0.0164 | 48% |

Where a shell is narrow, a measurement sees its thermal σ² and the static variance of its lengths added together. By kind, and split at any gap of over 0.2 Å, these are:

| Pair | Contacts in the primitive cell | Mean length (Å) | Static variance (Å²) | Thermal σ² at 20 K (Å²) | At 300 K | Range of lengths (Å) | Range of σ² at 300 K |
| --- | --- | --- | --- | --- | --- | --- | --- |
| V–V from 2.28 Å | 30 | 2.600 | 0.0118 | 0.0032 | 0.0076 | 2.283 to 2.700 | 0.0061 to 0.0094 |
| V–V from 2.94 Å | 21 | 2.999 | 0.0022 | 0.0033 | 0.0083 | 2.938 to 3.062 | 0.0067 to 0.0097 |
| V–Sn from 2.72 Å | 8 | 2.781 | 0.0012 | 0.0024 | 0.0059 | 2.722 to 2.802 | 0.0043 to 0.0064 |
| V–Sn from 3.08 Å | 6 | 3.080 | 0.0000 | 0.0031 | 0.0105 | 3.078 to 3.081 | 0.0104 to 0.0105 |
| Ac–V from 4.00 Å | 2 | 4.005 | 0.0000 | 0.0031 | 0.0132 | 4.000 to 4.009 | 0.0129 to 0.0134 |
| Ac–V from 4.27 Å | 6 | 4.277 | 0.0000 | 0.0035 | 0.0169 | 4.272 to 4.280 | 0.0167 to 0.0171 |
| Ac–Sn | 6 | 3.373 | 0.0000 | 0.0020 | 0.0083 | 3.370 to 3.376 | 0.0082 to 0.0083 |

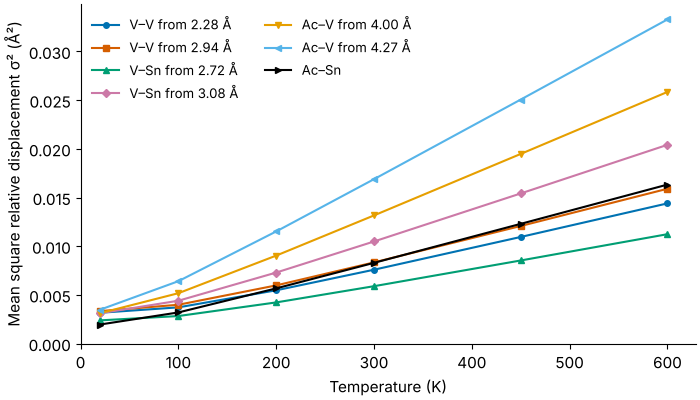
The mean σ² of each kind of near contact in ordering F1-1. A stiff bond has a small value that rises slowly.

### Pair distribution

Every pair within 13.5 Å adds a Gaussian of variance σ² at its distance. With ρᵢⱼ(r) the pairs of two elements per Å and per atom, each counted from both of its atoms, ρ the atoms per Å³ and w an element's weight, G(r) = Σ wᵢ·wⱼ·ρᵢⱼ(r)/(⟨w⟩²·r) − 4πr·ρ. Here ρ = 1/18.096. For X-rays w is taken as the atomic number. At 300 K, in 1/Å²:

| r (Å) | X-rays |
| --- | --- |
| 1.20 | −0.83 |
| 1.30 | −0.90 |
| 1.40 | −0.97 |
| 1.50 | −1.04 |
| 1.60 | −1.11 |
| 1.70 | −1.18 |
| 1.80 | −1.25 |
| 1.90 | −1.32 |
| 2.00 | −1.39 |
| 2.10 | −1.43 |
| 2.20 | −1.30 |
| 2.30 | −1.13 |
| 2.40 | −1.05 |
| 2.50 | −0.23 |
| 2.60 | 1.52 |
| 2.70 | 2.37 |
| 2.80 | 1.49 |
| 2.90 | 0.63 |
| 3.00 | 1.23 |
| 3.10 | 0.56 |
| 3.20 | −0.37 |
| 3.30 | 1.77 |
| 3.40 | 2.69 |
| 3.50 | −0.48 |
| 3.60 | −2.27 |
| 3.70 | −2.54 |
| 3.80 | −2.45 |
| 3.90 | −1.98 |
| 4.00 | −1.35 |
| 4.10 | −0.67 |
| 4.20 | 1.65 |
| 4.30 | 5.24 |
| 4.40 | 4.89 |
| 4.50 | 0.71 |
| 4.60 | −1.92 |
| 4.70 | −2.48 |
| 4.80 | −2.12 |
| 4.90 | −0.64 |
| 5.00 | 1.71 |
| 5.10 | 3.19 |
| 5.20 | 2.10 |
| 5.30 | 0.44 |
| 5.40 | −0.09 |
| 5.50 | 0.10 |
| 5.60 | −0.54 |
| 5.70 | −2.00 |
| 5.80 | −2.17 |
| 5.90 | −1.17 |
| 6.00 | −0.68 |
| 6.10 | −0.74 |
| 6.20 | −1.30 |
| 6.30 | −1.91 |
| 6.40 | −2.05 |
| 6.50 | −1.95 |
| 6.60 | −0.45 |
| 6.70 | 2.57 |
| 6.80 | 3.55 |
| 6.90 | 2.56 |
| 7.00 | 1.83 |
| 7.10 | 0.68 |
| 7.20 | −1.21 |
| 7.30 | −1.82 |
| 7.40 | −0.16 |
| 7.50 | 2.52 |
| 7.60 | 2.97 |
| 7.70 | 1.12 |
| 7.80 | 0.65 |
| 7.90 | 1.45 |
| 8.00 | 0.67 |

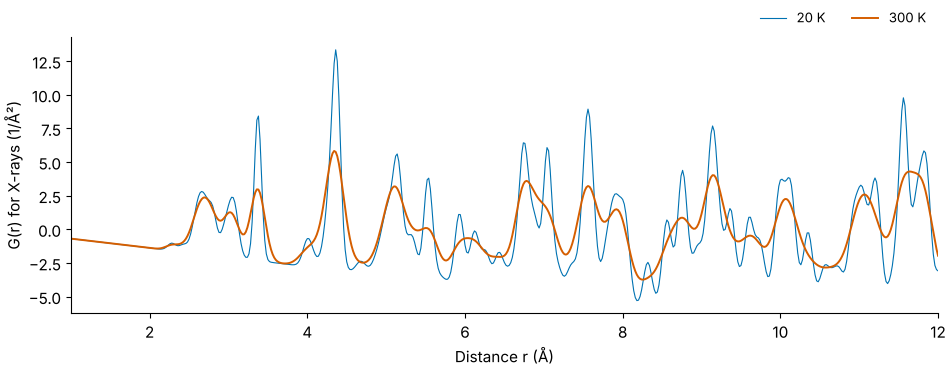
The reduced pair distribution function of ordering F1-1 at 20 and 300 K, weighted for X-rays. The peaks' widths come from harmonic vibration alone, with no instrument's blur.

### Kinetic energies and isotopes

An atom's kinetic energy K is half of its share of every mode's energy, and its mean force constant is its mass times its mean square angular frequency. K exceeds the classical 3kT/2 by an amount that, when hot, goes as the force constant over the mass, so among one element's sites the stiffest draws the heavy isotopes most. Modes too soft to count elsewhere are given their classical energy here. For a nominal isotope one unit heavier than the element's mean mass m, whether or not it has one, ln β = (K/kT − 3/2)/(m + 1), to first order in the mass. For the first site below at 300 K that is (41.724/25.852 − 1.5)/(50.94 + 1) = 2.19×10⁻³. Between two phases at equilibrium the difference of their 1000 ln β is the vibrational part of the fractionation, per thousand. In the heaviest elements the nucleus's size matters more.

| Element | Atoms | Nearest neighbour (Å) | K at 20 K (meV) | K at 300 K | K at 600 K | Force constant (N/m) | 1000 ln β at 300 K | At 600 K |
| --- | --- | --- | --- | --- | --- | --- | --- | --- |
| V | 1 | 2.283 | 17.726 | 41.724 | 79.051 | 121 | 2.19 | 0.56 |
| V | 1 | 2.427 | 18.240 | 41.808 | 79.094 | 125 | 2.26 | 0.57 |
| V | 1 | 2.283 | 20.730 | 42.637 | 79.520 | 160 | 2.87 | 0.73 |
| V | 1 | 2.283 | 20.664 | 42.614 | 79.508 | 159 | 2.86 | 0.73 |
| V | 1 | 2.426 | 18.268 | 41.816 | 79.098 | 125 | 2.26 | 0.57 |
| V | 1 | 2.283 | 17.687 | 41.711 | 79.044 | 121 | 2.18 | 0.55 |
| V | 1 | 2.556 | 18.687 | 41.898 | 79.138 | 128 | 2.32 | 0.59 |
| V | 1 | 2.556 | 17.107 | 41.390 | 78.877 | 107 | 1.94 | 0.49 |
| V | 1 | 2.558 | 17.179 | 41.410 | 78.888 | 108 | 1.96 | 0.50 |
| Sn | 1 | 2.722 | 11.396 | 40.055 | 78.200 | 121 | 0.41 | 0.10 |
| Sn | 1 | 2.722 | 11.348 | 40.043 | 78.194 | 120 | 0.41 | 0.10 |
| Ac | 1 | 3.370 | 6.865 | 39.215 | 77.775 | 79 | 0.07 | 0.02 |

## Ordering F1-2

The phonons are PET-OMat's, from a supercell of 684 atoms and a mesh of 16×16×2 wave vectors. Distances are those of its static structure, with no thermal expansion.

### Near contacts

Each row is a set of contacts that symmetry makes equal, in the first shell of its two elements. Two elements are listed if their shortest distance is within 1.25 times the larger of their nearest-neighbour distances. A shell ends at the widest gap in their distances that begins within 1.35 times the shortest. σ² is in Å². The last column is the share of the two atoms' separate motion at 300 K that their moving together removes.

| Pair | Length (Å) | In the primitive cell | σ² at 20 K | σ² at 100 K | σ² at 200 K | σ² at 300 K | σ² at 450 K | σ² at 600 K | Correlation |
| --- | --- | --- | --- | --- | --- | --- | --- | --- | --- |
| V–V | 2.280 | 1 | 0.0027 | 0.0032 | 0.0045 | 0.0061 | 0.0087 | 0.0115 | 62% |
| V–V | 2.280 | 1 | 0.0027 | 0.0031 | 0.0044 | 0.0060 | 0.0086 | 0.0112 | 62% |
| V–V | 2.286 | 1 | 0.0028 | 0.0033 | 0.0046 | 0.0064 | 0.0091 | 0.0120 | 63% |
| V–V | 2.286 | 1 | 0.0028 | 0.0032 | 0.0045 | 0.0062 | 0.0089 | 0.0117 | 63% |
| V–V | 2.287 | 1 | 0.0028 | 0.0032 | 0.0046 | 0.0062 | 0.0090 | 0.0117 | 62% |
| V–V | 2.287 | 1 | 0.0028 | 0.0033 | 0.0047 | 0.0064 | 0.0091 | 0.0120 | 62% |
| V–V | 2.418 | 1 | 0.0028 | 0.0034 | 0.0049 | 0.0068 | 0.0097 | 0.0128 | 41% |
| V–V | 2.419 | 1 | 0.0028 | 0.0034 | 0.0050 | 0.0068 | 0.0098 | 0.0129 | 41% |
| V–V | 2.423 | 1 | 0.0029 | 0.0035 | 0.0051 | 0.0070 | 0.0101 | 0.0132 | 42% |
| V–V | 2.423 | 1 | 0.0029 | 0.0034 | 0.0050 | 0.0069 | 0.0100 | 0.0131 | 41% |
| V–V | 2.427 | 1 | 0.0029 | 0.0035 | 0.0050 | 0.0070 | 0.0100 | 0.0131 | 41% |
| V–V | 2.428 | 1 | 0.0029 | 0.0035 | 0.0051 | 0.0070 | 0.0101 | 0.0133 | 41% |
| V–V | 2.550 | 1 | 0.0034 | 0.0040 | 0.0060 | 0.0084 | 0.0121 | 0.0160 | 40% |
| V–V | 2.551 | 1 | 0.0034 | 0.0040 | 0.0059 | 0.0083 | 0.0120 | 0.0158 | 40% |
| V–V | 2.552 | 1 | 0.0034 | 0.0040 | 0.0060 | 0.0084 | 0.0121 | 0.0160 | 40% |
| V–V | 2.553 | 1 | 0.0034 | 0.0040 | 0.0060 | 0.0083 | 0.0121 | 0.0159 | 39% |
| V–V | 2.554 | 1 | 0.0034 | 0.0040 | 0.0060 | 0.0083 | 0.0120 | 0.0158 | 40% |
| V–V | 2.555 | 1 | 0.0034 | 0.0040 | 0.0059 | 0.0083 | 0.0120 | 0.0158 | 39% |
| V–V | 2.584 | 1 | 0.0032 | 0.0038 | 0.0056 | 0.0077 | 0.0111 | 0.0146 | 45% |
| V–V | 2.585 | 1 | 0.0032 | 0.0038 | 0.0056 | 0.0077 | 0.0111 | 0.0147 | 45% |
| V–V | 2.585 | 1 | 0.0032 | 0.0037 | 0.0055 | 0.0076 | 0.0110 | 0.0145 | 45% |
| V–V | 2.586 | 1 | 0.0032 | 0.0038 | 0.0055 | 0.0077 | 0.0111 | 0.0145 | 45% |
| V–V | 2.587 | 1 | 0.0032 | 0.0038 | 0.0056 | 0.0078 | 0.0113 | 0.0148 | 45% |
| V–V | 2.587 | 1 | 0.0032 | 0.0038 | 0.0056 | 0.0078 | 0.0113 | 0.0148 | 45% |
| V–V | 2.587 | 1 | 0.0032 | 0.0038 | 0.0056 | 0.0077 | 0.0111 | 0.0146 | 45% |
| V–V | 2.587 | 1 | 0.0032 | 0.0038 | 0.0055 | 0.0077 | 0.0111 | 0.0146 | 45% |
| V–V | 2.587 | 1 | 0.0032 | 0.0038 | 0.0056 | 0.0078 | 0.0112 | 0.0148 | 45% |
| V–V | 2.588 | 1 | 0.0032 | 0.0038 | 0.0056 | 0.0078 | 0.0113 | 0.0148 | 45% |
| V–V | 2.588 | 2 | 0.0032 | 0.0038 | 0.0056 | 0.0078 | 0.0113 | 0.0149 | 45% |
| V–V | 2.588 | 1 | 0.0032 | 0.0038 | 0.0056 | 0.0078 | 0.0113 | 0.0148 | 45% |
| V–V | 2.588 | 2 | 0.0032 | 0.0038 | 0.0056 | 0.0078 | 0.0113 | 0.0148 | 45% |
| V–V | 2.589 | 1 | 0.0032 | 0.0038 | 0.0056 | 0.0078 | 0.0113 | 0.0148 | 45% |
| V–V | 2.589 | 1 | 0.0032 | 0.0038 | 0.0057 | 0.0079 | 0.0114 | 0.0149 | 45% |
| V–V | 2.590 | 1 | 0.0032 | 0.0038 | 0.0056 | 0.0078 | 0.0113 | 0.0148 | 45% |
| V–V | 2.637 | 1 | 0.0031 | 0.0035 | 0.0051 | 0.0071 | 0.0102 | 0.0134 | 43% |
| V–V | 2.638 | 1 | 0.0031 | 0.0035 | 0.0051 | 0.0071 | 0.0102 | 0.0134 | 43% |
| V–V | 2.639 | 1 | 0.0031 | 0.0036 | 0.0052 | 0.0071 | 0.0102 | 0.0134 | 43% |
| V–V | 2.639 | 1 | 0.0031 | 0.0035 | 0.0051 | 0.0071 | 0.0102 | 0.0134 | 43% |
| V–V | 2.639 | 3 | 0.0031 | 0.0036 | 0.0051 | 0.0071 | 0.0102 | 0.0134 | 43% |
| V–V | 2.639 | 3 | 0.0031 | 0.0036 | 0.0051 | 0.0071 | 0.0102 | 0.0134 | 43% |
| V–V | 2.640 | 1 | 0.0031 | 0.0036 | 0.0052 | 0.0071 | 0.0103 | 0.0135 | 43% |
| V–V | 2.640 | 1 | 0.0031 | 0.0035 | 0.0051 | 0.0071 | 0.0102 | 0.0134 | 43% |
| V–V | 2.640 | 1 | 0.0031 | 0.0035 | 0.0051 | 0.0070 | 0.0101 | 0.0133 | 43% |
| V–V | 2.641 | 3 | 0.0031 | 0.0035 | 0.0051 | 0.0071 | 0.0101 | 0.0133 | 43% |
| V–V | 2.642 | 1 | 0.0031 | 0.0035 | 0.0051 | 0.0070 | 0.0101 | 0.0133 | 43% |
| V–V | 2.643 | 1 | 0.0031 | 0.0035 | 0.0051 | 0.0070 | 0.0101 | 0.0133 | 43% |
| V–V | 2.657 | 1 | 0.0030 | 0.0034 | 0.0049 | 0.0068 | 0.0097 | 0.0127 | 41% |
| V–V | 2.657 | 1 | 0.0030 | 0.0034 | 0.0049 | 0.0067 | 0.0097 | 0.0127 | 41% |
| V–V | 2.657 | 2 | 0.0030 | 0.0034 | 0.0049 | 0.0068 | 0.0097 | 0.0127 | 40% |
| V–V | 2.658 | 2 | 0.0030 | 0.0034 | 0.0049 | 0.0068 | 0.0097 | 0.0128 | 40% |
| V–V | 2.658 | 1 | 0.0030 | 0.0034 | 0.0049 | 0.0068 | 0.0098 | 0.0128 | 41% |
| V–V | 2.658 | 1 | 0.0030 | 0.0034 | 0.0049 | 0.0067 | 0.0096 | 0.0126 | 41% |
| V–V | 2.658 | 1 | 0.0030 | 0.0034 | 0.0049 | 0.0067 | 0.0097 | 0.0127 | 41% |
| V–V | 2.658 | 2 | 0.0030 | 0.0034 | 0.0049 | 0.0068 | 0.0097 | 0.0127 | 41% |
| V–V | 2.659 | 1 | 0.0030 | 0.0035 | 0.0050 | 0.0068 | 0.0098 | 0.0129 | 40% |
| V–V | 2.659 | 1 | 0.0030 | 0.0034 | 0.0049 | 0.0068 | 0.0097 | 0.0128 | 41% |
| V–V | 2.659 | 1 | 0.0030 | 0.0035 | 0.0050 | 0.0068 | 0.0098 | 0.0129 | 41% |
| V–V | 2.659 | 1 | 0.0030 | 0.0034 | 0.0049 | 0.0067 | 0.0097 | 0.0127 | 40% |
| V–V | 2.659 | 1 | 0.0030 | 0.0034 | 0.0049 | 0.0068 | 0.0097 | 0.0128 | 40% |
| V–V | 2.660 | 1 | 0.0030 | 0.0034 | 0.0049 | 0.0068 | 0.0098 | 0.0128 | 41% |
| V–V | 2.660 | 1 | 0.0030 | 0.0035 | 0.0050 | 0.0068 | 0.0098 | 0.0129 | 40% |
| V–V | 2.699 | 1 | 0.0036 | 0.0043 | 0.0067 | 0.0093 | 0.0136 | 0.0179 | 31% |
| V–V | 2.699 | 1 | 0.0036 | 0.0044 | 0.0067 | 0.0094 | 0.0137 | 0.0181 | 31% |
| V–V | 2.700 | 1 | 0.0036 | 0.0044 | 0.0067 | 0.0094 | 0.0137 | 0.0180 | 30% |
| V–V | 2.701 | 1 | 0.0036 | 0.0044 | 0.0067 | 0.0094 | 0.0137 | 0.0181 | 30% |
| V–V | 2.701 | 2 | 0.0036 | 0.0044 | 0.0067 | 0.0094 | 0.0136 | 0.0180 | 30% |
| V–V | 2.701 | 1 | 0.0036 | 0.0044 | 0.0067 | 0.0094 | 0.0136 | 0.0180 | 30% |
| V–V | 2.701 | 1 | 0.0036 | 0.0044 | 0.0067 | 0.0094 | 0.0137 | 0.0180 | 31% |
| V–V | 2.702 | 2 | 0.0036 | 0.0044 | 0.0067 | 0.0095 | 0.0138 | 0.0182 | 30% |
| V–V | 2.702 | 2 | 0.0036 | 0.0044 | 0.0067 | 0.0094 | 0.0137 | 0.0180 | 30% |
| V–V | 2.702 | 1 | 0.0036 | 0.0043 | 0.0067 | 0.0094 | 0.0136 | 0.0179 | 30% |
| V–V | 2.702 | 1 | 0.0036 | 0.0044 | 0.0067 | 0.0095 | 0.0138 | 0.0181 | 30% |
| V–V | 2.703 | 1 | 0.0036 | 0.0044 | 0.0067 | 0.0095 | 0.0138 | 0.0182 | 30% |
| V–V | 2.703 | 1 | 0.0036 | 0.0044 | 0.0067 | 0.0094 | 0.0137 | 0.0181 | 30% |
| V–V | 2.703 | 1 | 0.0036 | 0.0044 | 0.0067 | 0.0094 | 0.0137 | 0.0181 | 30% |
| V–V | 2.704 | 1 | 0.0036 | 0.0044 | 0.0067 | 0.0094 | 0.0137 | 0.0181 | 30% |
| V–V | 2.940 | 1 | 0.0035 | 0.0044 | 0.0068 | 0.0095 | 0.0139 | 0.0183 | 35% |
| V–V | 2.940 | 1 | 0.0036 | 0.0044 | 0.0069 | 0.0097 | 0.0141 | 0.0185 | 35% |
| V–V | 2.941 | 2 | 0.0035 | 0.0044 | 0.0068 | 0.0096 | 0.0139 | 0.0184 | 35% |
| V–V | 2.943 | 1 | 0.0035 | 0.0044 | 0.0068 | 0.0095 | 0.0138 | 0.0183 | 35% |
| V–V | 2.944 | 1 | 0.0035 | 0.0044 | 0.0068 | 0.0095 | 0.0138 | 0.0182 | 35% |
| V–V | 2.947 | 1 | 0.0036 | 0.0045 | 0.0070 | 0.0098 | 0.0143 | 0.0188 | 35% |
| V–V | 2.948 | 1 | 0.0036 | 0.0045 | 0.0069 | 0.0097 | 0.0142 | 0.0187 | 34% |
| V–V | 2.949 | 1 | 0.0036 | 0.0045 | 0.0070 | 0.0098 | 0.0143 | 0.0189 | 34% |
| V–V | 2.949 | 2 | 0.0036 | 0.0045 | 0.0069 | 0.0098 | 0.0142 | 0.0188 | 35% |
| V–V | 2.950 | 2 | 0.0036 | 0.0045 | 0.0069 | 0.0097 | 0.0142 | 0.0187 | 35% |
| V–V | 2.950 | 1 | 0.0036 | 0.0045 | 0.0070 | 0.0099 | 0.0144 | 0.0190 | 35% |
| V–V | 2.950 | 1 | 0.0036 | 0.0045 | 0.0070 | 0.0098 | 0.0143 | 0.0189 | 34% |
| V–V | 2.951 | 1 | 0.0036 | 0.0045 | 0.0070 | 0.0098 | 0.0143 | 0.0188 | 35% |
| V–V | 2.951 | 1 | 0.0036 | 0.0045 | 0.0069 | 0.0097 | 0.0141 | 0.0186 | 35% |
| V–V | 2.952 | 1 | 0.0036 | 0.0045 | 0.0069 | 0.0098 | 0.0143 | 0.0188 | 35% |
| V–V | 2.985 | 1 | 0.0034 | 0.0040 | 0.0059 | 0.0082 | 0.0119 | 0.0157 | 35% |
| V–V | 2.985 | 1 | 0.0033 | 0.0039 | 0.0058 | 0.0081 | 0.0118 | 0.0155 | 35% |
| V–V | 2.985 | 1 | 0.0033 | 0.0039 | 0.0058 | 0.0081 | 0.0118 | 0.0155 | 35% |
| V–V | 2.986 | 1 | 0.0033 | 0.0039 | 0.0059 | 0.0082 | 0.0118 | 0.0156 | 36% |
| V–V | 2.986 | 2 | 0.0033 | 0.0039 | 0.0059 | 0.0082 | 0.0119 | 0.0156 | 36% |
| V–V | 2.986 | 1 | 0.0033 | 0.0039 | 0.0059 | 0.0082 | 0.0118 | 0.0155 | 36% |
| V–V | 2.987 | 1 | 0.0033 | 0.0039 | 0.0059 | 0.0082 | 0.0119 | 0.0156 | 36% |
| V–V | 2.987 | 1 | 0.0033 | 0.0039 | 0.0058 | 0.0081 | 0.0118 | 0.0155 | 36% |
| V–V | 2.987 | 1 | 0.0034 | 0.0040 | 0.0059 | 0.0082 | 0.0119 | 0.0157 | 35% |
| V–V | 2.988 | 1 | 0.0033 | 0.0040 | 0.0059 | 0.0082 | 0.0119 | 0.0156 | 36% |
| V–V | 2.988 | 1 | 0.0033 | 0.0039 | 0.0059 | 0.0082 | 0.0119 | 0.0156 | 36% |
| V–V | 2.988 | 1 | 0.0033 | 0.0039 | 0.0058 | 0.0081 | 0.0118 | 0.0155 | 35% |
| V–V | 2.988 | 1 | 0.0033 | 0.0039 | 0.0058 | 0.0081 | 0.0118 | 0.0155 | 35% |
| V–V | 2.989 | 1 | 0.0033 | 0.0039 | 0.0059 | 0.0082 | 0.0118 | 0.0155 | 36% |
| V–V | 2.990 | 1 | 0.0034 | 0.0040 | 0.0059 | 0.0082 | 0.0119 | 0.0157 | 35% |
| V–V | 2.990 | 1 | 0.0033 | 0.0039 | 0.0059 | 0.0082 | 0.0119 | 0.0156 | 36% |
| V–V | 2.991 | 1 | 0.0033 | 0.0039 | 0.0059 | 0.0082 | 0.0118 | 0.0155 | 36% |
| V–V | 3.019 | 1 | 0.0030 | 0.0034 | 0.0049 | 0.0067 | 0.0097 | 0.0127 | 40% |
| V–V | 3.019 | 1 | 0.0030 | 0.0034 | 0.0049 | 0.0068 | 0.0097 | 0.0127 | 40% |
| V–V | 3.020 | 1 | 0.0030 | 0.0034 | 0.0049 | 0.0067 | 0.0096 | 0.0126 | 40% |
| V–V | 3.020 | 2 | 0.0030 | 0.0034 | 0.0049 | 0.0067 | 0.0097 | 0.0127 | 40% |
| V–V | 3.021 | 1 | 0.0030 | 0.0034 | 0.0049 | 0.0068 | 0.0097 | 0.0128 | 40% |
| V–V | 3.021 | 1 | 0.0030 | 0.0034 | 0.0049 | 0.0067 | 0.0096 | 0.0126 | 40% |
| V–V | 3.023 | 2 | 0.0030 | 0.0034 | 0.0049 | 0.0068 | 0.0098 | 0.0128 | 40% |
| V–V | 3.055 | 1 | 0.0033 | 0.0039 | 0.0059 | 0.0082 | 0.0118 | 0.0156 | 34% |
| V–V | 3.055 | 1 | 0.0033 | 0.0039 | 0.0058 | 0.0081 | 0.0118 | 0.0155 | 34% |
| V–V | 3.057 | 1 | 0.0033 | 0.0039 | 0.0058 | 0.0081 | 0.0118 | 0.0155 | 35% |
| V–V | 3.057 | 1 | 0.0033 | 0.0039 | 0.0059 | 0.0082 | 0.0118 | 0.0155 | 35% |
| V–V | 3.057 | 1 | 0.0033 | 0.0039 | 0.0058 | 0.0081 | 0.0117 | 0.0154 | 35% |
| V–V | 3.058 | 2 | 0.0033 | 0.0039 | 0.0059 | 0.0082 | 0.0118 | 0.0155 | 35% |
| V–V | 3.058 | 1 | 0.0033 | 0.0039 | 0.0058 | 0.0081 | 0.0117 | 0.0155 | 34% |
| V–V | 3.058 | 1 | 0.0033 | 0.0039 | 0.0058 | 0.0081 | 0.0117 | 0.0154 | 34% |
| V–V | 3.058 | 1 | 0.0033 | 0.0039 | 0.0058 | 0.0081 | 0.0118 | 0.0155 | 35% |
| V–V | 3.058 | 1 | 0.0033 | 0.0039 | 0.0059 | 0.0082 | 0.0118 | 0.0155 | 35% |
| V–V | 3.059 | 1 | 0.0033 | 0.0039 | 0.0058 | 0.0081 | 0.0118 | 0.0155 | 34% |
| V–V | 3.059 | 1 | 0.0033 | 0.0039 | 0.0059 | 0.0082 | 0.0118 | 0.0155 | 33% |
| V–V | 3.059 | 1 | 0.0033 | 0.0039 | 0.0058 | 0.0081 | 0.0118 | 0.0155 | 35% |
| V–V | 3.060 | 1 | 0.0033 | 0.0039 | 0.0058 | 0.0081 | 0.0117 | 0.0154 | 34% |
| V–V | 3.061 | 1 | 0.0033 | 0.0039 | 0.0058 | 0.0081 | 0.0117 | 0.0153 | 34% |
| V–V | 3.062 | 1 | 0.0033 | 0.0039 | 0.0058 | 0.0081 | 0.0117 | 0.0154 | 34% |
| V–V | 3.063 | 1 | 0.0033 | 0.0039 | 0.0058 | 0.0081 | 0.0117 | 0.0154 | 34% |
| V–Sn | 2.720 | 1 | 0.0020 | 0.0023 | 0.0032 | 0.0043 | 0.0062 | 0.0081 | 63% |
| V–Sn | 2.720 | 1 | 0.0020 | 0.0023 | 0.0032 | 0.0043 | 0.0062 | 0.0081 | 62% |
| V–Sn | 2.721 | 1 | 0.0020 | 0.0023 | 0.0032 | 0.0044 | 0.0063 | 0.0082 | 62% |
| V–Sn | 2.721 | 1 | 0.0020 | 0.0023 | 0.0032 | 0.0044 | 0.0062 | 0.0082 | 62% |
| V–Sn | 2.721 | 1 | 0.0020 | 0.0023 | 0.0032 | 0.0044 | 0.0063 | 0.0082 | 62% |
| V–Sn | 2.721 | 1 | 0.0020 | 0.0023 | 0.0032 | 0.0043 | 0.0062 | 0.0081 | 63% |
| V–Sn | 2.795 | 3 | 0.0025 | 0.0030 | 0.0045 | 0.0063 | 0.0092 | 0.0121 | 61% |
| V–Sn | 2.795 | 1 | 0.0025 | 0.0030 | 0.0045 | 0.0063 | 0.0092 | 0.0121 | 61% |
| V–Sn | 2.795 | 2 | 0.0025 | 0.0030 | 0.0045 | 0.0063 | 0.0092 | 0.0121 | 61% |
| V–Sn | 2.795 | 1 | 0.0025 | 0.0030 | 0.0045 | 0.0063 | 0.0092 | 0.0121 | 61% |
| V–Sn | 2.796 | 1 | 0.0025 | 0.0030 | 0.0045 | 0.0064 | 0.0092 | 0.0122 | 61% |
| V–Sn | 2.796 | 2 | 0.0025 | 0.0030 | 0.0045 | 0.0064 | 0.0092 | 0.0122 | 61% |
| V–Sn | 2.797 | 1 | 0.0025 | 0.0030 | 0.0045 | 0.0064 | 0.0092 | 0.0122 | 61% |
| V–Sn | 2.797 | 1 | 0.0025 | 0.0030 | 0.0045 | 0.0063 | 0.0092 | 0.0121 | 61% |
| V–Sn | 2.801 | 1 | 0.0025 | 0.0030 | 0.0046 | 0.0064 | 0.0093 | 0.0123 | 60% |
| V–Sn | 2.802 | 1 | 0.0025 | 0.0030 | 0.0046 | 0.0064 | 0.0093 | 0.0123 | 59% |
| V–Sn | 2.802 | 1 | 0.0025 | 0.0030 | 0.0046 | 0.0064 | 0.0094 | 0.0123 | 60% |
| V–Sn | 2.803 | 1 | 0.0025 | 0.0030 | 0.0046 | 0.0064 | 0.0094 | 0.0123 | 59% |
| V–Sn | 2.803 | 2 | 0.0025 | 0.0030 | 0.0046 | 0.0064 | 0.0093 | 0.0123 | 60% |
| V–Sn | 3.078 | 1 | 0.0031 | 0.0044 | 0.0073 | 0.0105 | 0.0154 | 0.0204 | 28% |
| V–Sn | 3.078 | 2 | 0.0031 | 0.0044 | 0.0072 | 0.0104 | 0.0153 | 0.0202 | 28% |
| V–Sn | 3.078 | 1 | 0.0031 | 0.0044 | 0.0073 | 0.0105 | 0.0154 | 0.0204 | 28% |
| V–Sn | 3.079 | 1 | 0.0031 | 0.0044 | 0.0073 | 0.0104 | 0.0153 | 0.0203 | 28% |
| V–Sn | 3.080 | 2 | 0.0031 | 0.0044 | 0.0073 | 0.0105 | 0.0155 | 0.0205 | 27% |
| V–Sn | 3.080 | 2 | 0.0031 | 0.0044 | 0.0073 | 0.0105 | 0.0155 | 0.0205 | 28% |
| V–Sn | 3.080 | 1 | 0.0031 | 0.0044 | 0.0073 | 0.0105 | 0.0154 | 0.0203 | 27% |
| V–Sn | 3.080 | 1 | 0.0031 | 0.0044 | 0.0073 | 0.0104 | 0.0154 | 0.0203 | 27% |
| V–Sn | 3.080 | 1 | 0.0031 | 0.0044 | 0.0073 | 0.0105 | 0.0154 | 0.0204 | 28% |
| V–Sn | 3.080 | 1 | 0.0031 | 0.0044 | 0.0073 | 0.0105 | 0.0155 | 0.0205 | 28% |
| V–Sn | 3.081 | 1 | 0.0031 | 0.0044 | 0.0073 | 0.0105 | 0.0155 | 0.0205 | 27% |
| V–Sn | 3.082 | 1 | 0.0031 | 0.0044 | 0.0073 | 0.0106 | 0.0155 | 0.0206 | 26% |
| V–Sn | 3.082 | 1 | 0.0031 | 0.0044 | 0.0073 | 0.0105 | 0.0154 | 0.0204 | 27% |
| V–Sn | 3.082 | 1 | 0.0031 | 0.0044 | 0.0073 | 0.0105 | 0.0155 | 0.0205 | 28% |
| V–Sn | 3.084 | 1 | 0.0031 | 0.0044 | 0.0073 | 0.0105 | 0.0154 | 0.0204 | 27% |
| Ac–V | 3.971 | 1 | 0.0030 | 0.0048 | 0.0083 | 0.0121 | 0.0179 | 0.0238 | 20% |
| Ac–V | 3.971 | 1 | 0.0030 | 0.0048 | 0.0083 | 0.0121 | 0.0179 | 0.0237 | 20% |
| Ac–V | 3.980 | 1 | 0.0031 | 0.0050 | 0.0087 | 0.0127 | 0.0188 | 0.0249 | 17% |
| Ac–V | 3.981 | 1 | 0.0031 | 0.0050 | 0.0088 | 0.0127 | 0.0188 | 0.0250 | 16% |
| Ac–V | 3.997 | 1 | 0.0031 | 0.0050 | 0.0088 | 0.0128 | 0.0189 | 0.0251 | 18% |
| Ac–V | 4.005 | 1 | 0.0031 | 0.0052 | 0.0091 | 0.0132 | 0.0195 | 0.0259 | 16% |
| Ac–V | 4.240 | 1 | 0.0035 | 0.0064 | 0.0115 | 0.0169 | 0.0251 | 0.0333 | 6% |
| Ac–V | 4.241 | 1 | 0.0035 | 0.0063 | 0.0114 | 0.0167 | 0.0248 | 0.0329 | 7% |
| Ac–V | 4.241 | 1 | 0.0035 | 0.0063 | 0.0114 | 0.0167 | 0.0248 | 0.0329 | 7% |
| Ac–V | 4.242 | 1 | 0.0035 | 0.0063 | 0.0113 | 0.0166 | 0.0247 | 0.0328 | 7% |
| Ac–V | 4.242 | 1 | 0.0035 | 0.0063 | 0.0114 | 0.0167 | 0.0248 | 0.0329 | 7% |
| Ac–V | 4.244 | 1 | 0.0035 | 0.0063 | 0.0114 | 0.0166 | 0.0247 | 0.0328 | 7% |
| Ac–V | 4.247 | 2 | 0.0035 | 0.0065 | 0.0117 | 0.0171 | 0.0255 | 0.0338 | 6% |
| Ac–V | 4.248 | 1 | 0.0035 | 0.0065 | 0.0117 | 0.0172 | 0.0255 | 0.0339 | 5% |
| Ac–V | 4.249 | 1 | 0.0035 | 0.0065 | 0.0117 | 0.0171 | 0.0254 | 0.0337 | 6% |
| Ac–V | 4.250 | 1 | 0.0035 | 0.0065 | 0.0118 | 0.0173 | 0.0257 | 0.0341 | 5% |
| Ac–V | 4.250 | 1 | 0.0035 | 0.0065 | 0.0118 | 0.0173 | 0.0257 | 0.0341 | 5% |
| Ac–V | 4.272 | 1 | 0.0035 | 0.0064 | 0.0114 | 0.0168 | 0.0249 | 0.0330 | 6% |
| Ac–V | 4.274 | 1 | 0.0034 | 0.0063 | 0.0113 | 0.0165 | 0.0245 | 0.0325 | 7% |
| Ac–V | 4.275 | 1 | 0.0035 | 0.0063 | 0.0114 | 0.0167 | 0.0248 | 0.0329 | 6% |
| Ac–V | 4.277 | 2 | 0.0035 | 0.0064 | 0.0115 | 0.0168 | 0.0249 | 0.0331 | 6% |
| Ac–V | 4.279 | 1 | 0.0035 | 0.0064 | 0.0116 | 0.0170 | 0.0252 | 0.0335 | 5% |
| Ac–Sn | 3.355 | 1 | 0.0019 | 0.0030 | 0.0054 | 0.0078 | 0.0116 | 0.0154 | 52% |
| Ac–Sn | 3.356 | 2 | 0.0019 | 0.0030 | 0.0054 | 0.0078 | 0.0116 | 0.0154 | 52% |
| Ac–Sn | 3.357 | 1 | 0.0019 | 0.0030 | 0.0054 | 0.0078 | 0.0116 | 0.0154 | 52% |
| Ac–Sn | 3.357 | 1 | 0.0019 | 0.0031 | 0.0054 | 0.0079 | 0.0117 | 0.0155 | 52% |
| Ac–Sn | 3.358 | 1 | 0.0019 | 0.0031 | 0.0054 | 0.0079 | 0.0117 | 0.0155 | 52% |
| Ac–Sn | 3.360 | 1 | 0.0019 | 0.0031 | 0.0054 | 0.0079 | 0.0117 | 0.0156 | 51% |
| Ac–Sn | 3.361 | 1 | 0.0019 | 0.0031 | 0.0055 | 0.0080 | 0.0118 | 0.0157 | 51% |
| Ac–Sn | 3.361 | 1 | 0.0019 | 0.0031 | 0.0055 | 0.0080 | 0.0119 | 0.0158 | 51% |
| Ac–Sn | 3.362 | 2 | 0.0019 | 0.0031 | 0.0054 | 0.0079 | 0.0118 | 0.0156 | 51% |
| Ac–Sn | 3.363 | 1 | 0.0019 | 0.0031 | 0.0054 | 0.0079 | 0.0118 | 0.0156 | 52% |
| Ac–Sn | 3.371 | 2 | 0.0020 | 0.0032 | 0.0056 | 0.0082 | 0.0122 | 0.0162 | 49% |
| Ac–Sn | 3.372 | 1 | 0.0020 | 0.0032 | 0.0057 | 0.0083 | 0.0123 | 0.0163 | 49% |
| Ac–Sn | 3.375 | 2 | 0.0020 | 0.0032 | 0.0057 | 0.0083 | 0.0123 | 0.0164 | 49% |
| Ac–Sn | 3.377 | 1 | 0.0020 | 0.0032 | 0.0057 | 0.0083 | 0.0123 | 0.0164 | 49% |

Where a shell is narrow, a measurement sees its thermal σ² and the static variance of its lengths added together. By kind, and split at any gap of over 0.2 Å, these are:

| Pair | Contacts in the primitive cell | Mean length (Å) | Static variance (Å²) | Thermal σ² at 20 K (Å²) | At 300 K | Range of lengths (Å) | Range of σ² at 300 K |
| --- | --- | --- | --- | --- | --- | --- | --- |
| V–V from 2.28 Å | 90 | 2.601 | 0.0120 | 0.0032 | 0.0076 | 2.280 to 2.704 | 0.0060 to 0.0095 |
| V–V from 2.94 Å | 63 | 3.001 | 0.0019 | 0.0033 | 0.0084 | 2.940 to 3.063 | 0.0067 to 0.0099 |
| V–Sn from 2.72 Å | 24 | 2.779 | 0.0011 | 0.0024 | 0.0059 | 2.720 to 2.803 | 0.0043 to 0.0064 |
| V–Sn from 3.08 Å | 18 | 3.080 | 0.0000 | 0.0031 | 0.0105 | 3.078 to 3.084 | 0.0104 to 0.0106 |
| Ac–V from 3.97 Å | 6 | 3.984 | 0.0002 | 0.0031 | 0.0126 | 3.971 to 4.005 | 0.0121 to 0.0132 |
| Ac–V from 4.24 Å | 18 | 4.255 | 0.0002 | 0.0035 | 0.0169 | 4.240 to 4.279 | 0.0165 to 0.0173 |
| Ac–Sn | 18 | 3.364 | 0.0001 | 0.0019 | 0.0080 | 3.355 to 3.377 | 0.0078 to 0.0083 |

### Pair distribution

Every pair within 13.5 Å adds a Gaussian of variance σ² at its distance. With ρᵢⱼ(r) the pairs of two elements per Å and per atom, each counted from both of its atoms, ρ the atoms per Å³ and w an element's weight, G(r) = Σ wᵢ·wⱼ·ρᵢⱼ(r)/(⟨w⟩²·r) − 4πr·ρ. Here ρ = 1/18.061. For X-rays w is taken as the atomic number. At 300 K, in 1/Å²:

| r (Å) | X-rays |
| --- | --- |
| 1.20 | −0.83 |
| 1.30 | −0.90 |
| 1.40 | −0.97 |
| 1.50 | −1.04 |
| 1.60 | −1.11 |
| 1.70 | −1.18 |
| 1.80 | −1.25 |
| 1.90 | −1.32 |
| 2.00 | −1.39 |
| 2.10 | −1.44 |
| 2.20 | −1.31 |
| 2.30 | −1.13 |
| 2.40 | −1.04 |
| 2.50 | −0.27 |
| 2.60 | 1.49 |
| 2.70 | 2.43 |
| 2.80 | 1.48 |
| 2.90 | 0.57 |
| 3.00 | 1.24 |
| 3.10 | 0.59 |
| 3.20 | −0.21 |
| 3.30 | 2.13 |
| 3.40 | 2.56 |
| 3.50 | −0.79 |
| 3.60 | −2.34 |
| 3.70 | −2.54 |
| 3.80 | −2.42 |
| 3.90 | −1.91 |
| 4.00 | −1.27 |
| 4.10 | −0.57 |
| 4.20 | 1.70 |
| 4.30 | 5.09 |
| 4.40 | 4.87 |
| 4.50 | 0.92 |
| 4.60 | −1.80 |
| 4.70 | −2.44 |
| 4.80 | −2.11 |
| 4.90 | −0.72 |
| 5.00 | 1.40 |
| 5.10 | 2.60 |
| 5.20 | 1.63 |
| 5.30 | 0.34 |
| 5.40 | 0.04 |
| 5.50 | 0.16 |
| 5.60 | −0.73 |
| 5.70 | −2.20 |
| 5.80 | −2.17 |
| 5.90 | −1.09 |
| 6.00 | −0.41 |
| 6.10 | 0.09 |
| 6.20 | −0.05 |
| 6.30 | −1.10 |
| 6.40 | −1.83 |
| 6.50 | −1.95 |
| 6.60 | −0.65 |
| 6.70 | 2.03 |
| 6.80 | 3.04 |
| 6.90 | 2.45 |
| 7.00 | 1.73 |
| 7.10 | 0.25 |
| 7.20 | −1.75 |
| 7.30 | −2.18 |
| 7.40 | −0.27 |
| 7.50 | 2.52 |
| 7.60 | 3.00 |
| 7.70 | 1.25 |
| 7.80 | 0.65 |
| 7.90 | 0.89 |
| 8.00 | −0.19 |

### Kinetic energies and isotopes

An atom's kinetic energy K is half of its share of every mode's energy, and its mean force constant is its mass times its mean square angular frequency. K exceeds the classical 3kT/2 by an amount that, when hot, goes as the force constant over the mass, so among one element's sites the stiffest draws the heavy isotopes most. Modes too soft to count elsewhere are given their classical energy here. For a nominal isotope one unit heavier than the element's mean mass m, whether or not it has one, ln β = (K/kT − 3/2)/(m + 1), to first order in the mass. For the first site below at 300 K that is (41.700/25.852 − 1.5)/(50.94 + 1) = 2.18×10⁻³. Between two phases at equilibrium the difference of their 1000 ln β is the vibrational part of the fractionation, per thousand. In the heaviest elements the nucleus's size matters more.

| Element | Atoms | Nearest neighbour (Å) | K at 20 K (meV) | K at 300 K | K at 600 K | Force constant (N/m) | 1000 ln β at 300 K | At 600 K |
| --- | --- | --- | --- | --- | --- | --- | --- | --- |
| V | 1 | 2.287 | 17.640 | 41.700 | 79.039 | 120 | 2.18 | 0.55 |
| V | 1 | 2.286 | 20.624 | 42.601 | 79.501 | 158 | 2.85 | 0.72 |
| V | 1 | 2.287 | 20.597 | 42.590 | 79.496 | 158 | 2.84 | 0.72 |
| V | 1 | 2.286 | 17.548 | 41.674 | 79.026 | 119 | 2.16 | 0.55 |
| V | 1 | 2.423 | 18.201 | 41.796 | 79.087 | 124 | 2.25 | 0.57 |
| V | 1 | 2.419 | 18.259 | 41.817 | 79.098 | 125 | 2.26 | 0.57 |
| V | 1 | 2.552 | 18.659 | 41.890 | 79.134 | 128 | 2.32 | 0.59 |
| V | 1 | 2.551 | 17.129 | 41.393 | 78.879 | 107 | 1.95 | 0.49 |
| V | 1 | 2.552 | 17.094 | 41.384 | 78.874 | 107 | 1.94 | 0.49 |
| V | 1 | 2.555 | 17.158 | 41.403 | 78.884 | 108 | 1.96 | 0.49 |
| V | 1 | 2.280 | 20.769 | 42.651 | 79.527 | 160 | 2.88 | 0.73 |
| V | 1 | 2.280 | 20.712 | 42.632 | 79.518 | 159 | 2.87 | 0.73 |
| V | 1 | 2.280 | 17.700 | 41.713 | 79.046 | 121 | 2.19 | 0.55 |
| V | 1 | 2.427 | 18.251 | 41.812 | 79.095 | 125 | 2.26 | 0.57 |
| V | 1 | 2.428 | 18.263 | 41.816 | 79.097 | 125 | 2.26 | 0.57 |
| V | 1 | 2.551 | 18.706 | 41.904 | 79.141 | 129 | 2.33 | 0.59 |
| V | 1 | 2.280 | 17.658 | 41.701 | 79.039 | 120 | 2.18 | 0.55 |
| V | 1 | 2.553 | 17.127 | 41.394 | 78.880 | 107 | 1.95 | 0.49 |
| V | 1 | 2.418 | 18.216 | 41.801 | 79.090 | 125 | 2.25 | 0.57 |
| V | 1 | 2.423 | 18.211 | 41.802 | 79.090 | 125 | 2.25 | 0.57 |
| V | 1 | 2.286 | 17.672 | 41.709 | 79.044 | 121 | 2.18 | 0.55 |
| V | 1 | 2.287 | 20.623 | 42.599 | 79.500 | 158 | 2.85 | 0.72 |
| V | 1 | 2.286 | 20.576 | 42.583 | 79.492 | 157 | 2.83 | 0.72 |
| V | 1 | 2.287 | 17.550 | 41.674 | 79.026 | 119 | 2.16 | 0.55 |
| V | 1 | 2.550 | 18.700 | 41.903 | 79.141 | 129 | 2.33 | 0.59 |
| V | 1 | 2.554 | 17.161 | 41.402 | 78.884 | 108 | 1.95 | 0.49 |
| V | 1 | 2.550 | 17.091 | 41.383 | 78.874 | 107 | 1.94 | 0.49 |
| Sn | 1 | 2.720 | 11.555 | 40.096 | 78.221 | 125 | 0.43 | 0.11 |
| Sn | 1 | 2.721 | 11.524 | 40.087 | 78.216 | 125 | 0.42 | 0.11 |
| Sn | 1 | 2.720 | 11.378 | 40.051 | 78.198 | 121 | 0.41 | 0.10 |
| Sn | 1 | 2.721 | 11.365 | 40.046 | 78.195 | 121 | 0.41 | 0.10 |
| Sn | 1 | 2.721 | 11.570 | 40.099 | 78.222 | 126 | 0.43 | 0.11 |
| Sn | 1 | 2.721 | 11.548 | 40.092 | 78.219 | 125 | 0.42 | 0.11 |
| Ac | 1 | 3.356 | 6.951 | 39.234 | 77.785 | 82 | 0.08 | 0.02 |
| Ac | 1 | 3.371 | 6.865 | 39.215 | 77.775 | 79 | 0.07 | 0.02 |
| Ac | 1 | 3.355 | 6.934 | 39.232 | 77.783 | 82 | 0.08 | 0.02 |

## Limits

The motion is harmonic, so the peaks are symmetric. These values have no error bar of their own. As relaxed in the potential, ordering F1-1 has only the symmetry P1 within the tolerance used, so tensors' entries that DFT's P-3m1 forbids, and small differences between its equal sites, shouldn't be trusted. This potential isn't exactly invariant under rotation, so that need not be a real distortion. The potential has no spins, so magnetic order, its heat capacity and its coupling to the lattice are left out. As relaxed in the potential, ordering F1-2 has only the symmetry P1 within the tolerance used, so tensors' entries that DFT's P-3m1 forbids, and small differences between its equal sites, shouldn't be trusted. This potential isn't exactly invariant under rotation, so that need not be a real distortion. No neutron scattering length is tabulated for Ac in pymatgen, so no G(r) is given for neutrons.
